# The statistical mechanics of KTl2Zn12Ag6Au3F36

The nominal charges in KTl2Zn12Ag6Au3F36 are K +1, Tl +1, Zn +2, Ag +1, Au +1 and F -1. This works out the orderings within each of its polymorphs, which polymorph is lowest at each temperature, and whether it would split into other compounds. These energies come from a learned interatomic potential, not from DFT, and are for static structures at zero pressure. Heights are in meV per atom above the lowest state that the search found. A structure is given by its space group, its conventional cell in Å and degrees, and one atom of each site, with its Wyckoff position and fractional coordinates. Wave vectors and meshes refer to the primitive cell that was calculated, which isn't always the one printed. An atom's neighbours are those within 1.2 times the distance of its nearest, with each distance scaled by the two atoms' covalent radii, and any within the sum of those radii.

## Exchanges

The energy in eV to exchange two atoms and relax, from the cheapest to the dearest exchange tried:
In S1, in a cell of 60 atoms: K with Zn, 1.76 to 2.37; K with Ag, 0.19 to 0.23; K with Au, 1.04; K with Tl, 0.00; Zn with Ag, 1.19 to 1.45; Zn with Au, 1.59 to 2.67; Zn with Tl, 2.54 to 5.91; Ag with Au, 0.42 to 0.54; Ag with Tl, 0.11 to 0.23; Au with Tl, 0.52 to 0.94.
In S264, in a cell of 60 atoms: K with Zn, 1.88 to 2.66; K with Ag, 0.14 to 0.20; K with Au, 0.26 to 0.42; K with Tl, 0.01; Zn with Ag, 1.09 to 2.05; Zn with Au, 1.15 to 1.59; Zn with Tl, 2.83 to 6.26; Ag with Au, 0.09 to 0.24; Ag with Tl, 0.20 to 0.26; Au with Tl, 0.33 to 0.50.
In S374, in a cell of 60 atoms: K with Zn, 0.86 to 2.48; K with Ag, 0.00 to 0.44; K with Au, 0.95 to 1.08; K with Tl, 0.06 to 0.08; Zn with Ag, -0.66 to 1.55; Zn with Au, 1.27 to 2.55; Zn with Tl, 1.21 to 5.76; Ag with Au, 0.46 to 0.72; Ag with Tl, 0.22 to 0.84; Au with Tl, 0.53 to 0.90.

## Framework F1

Framework F1 was taken from state S1. In its cell of 60 atoms, K, Ag, Au and Tl share sites, which gives 55440 arrangements. With the shared sites taken as alike it has space group P1, and 3 symmetry operations map the cell on itself. 2241 distinct ones were relaxed. A lattice cluster expansion proposed most of them, by importance sampling, but every energy is the potential's own. In 547 the atoms left the framework as they relaxed.

At 300 K, kT = 0.02585 eV. For F1, the 10 largest terms g exp(−ΔE/kT), with ΔE in eV for the cell of 60 atoms above its lowest ordering, and g the number of arrangements that an ordering stands for:
3 × exp(−0.0000/0.02585) = 3
3 × exp(−0.0007/0.02585) = 2.918
3 × exp(−0.0232/0.02585) = 1.222
3 × exp(−0.0241/0.02585) = 1.183
3 × exp(−0.0242/0.02585) = 1.175
3 × exp(−0.0253/0.02585) = 1.127
3 × exp(−0.0254/0.02585) = 1.121
3 × exp(−0.0268/0.02585) = 1.063
3 × exp(−0.0289/0.02585) = 0.9824
3 × exp(−0.0289/0.02585) = 0.9824
The other 2231 orderings add 14.2.
Z = 28.97, so F = −kT ln Z = -0.0870 eV for the cell, or -1.45 meV/atom. The mean ΔE is 0.0346 eV, so S = ln Z + ⟨ΔE⟩/kT = 3.366 + 1.338 = 4.704 k for the cell, against ln 55440 = 10.923 k for a random arrangement.

At 900 K, kT = 0.07756 eV. For F1, the 10 largest terms g exp(−ΔE/kT), with ΔE in eV for the cell of 60 atoms above its lowest ordering, and g the number of arrangements that an ordering stands for:
3 × exp(−0.0000/0.07756) = 3
3 × exp(−0.0007/0.07756) = 2.972
3 × exp(−0.0232/0.07756) = 2.224
3 × exp(−0.0241/0.07756) = 2.2
3 × exp(−0.0242/0.07756) = 2.195
3 × exp(−0.0253/0.07756) = 2.164
3 × exp(−0.0254/0.07756) = 2.161
3 × exp(−0.0268/0.07756) = 2.123
3 × exp(−0.0289/0.07756) = 2.068
3 × exp(−0.0289/0.07756) = 2.068
The other 2231 orderings add 147.6.
Z = 170.8, so F = −kT ln Z = -0.3987 eV for the cell, or -6.64 meV/atom. The mean ΔE is 0.1565 eV, so S = ln Z + ⟨ΔE⟩/kT = 5.140 + 2.018 = 7.158 k for the cell, against ln 55440 = 10.923 k for a random arrangement.

For F1 against temperature: the mean energy and the free energy of the arrangements (meV/atom above the lowest state, without vibrations), their entropy and heat capacity (k per atom), the lowest ordering's share, and the Warren–Cowley parameters of nearest shared sites (K-Ag, K-Au, K-Tl, Ag-Au, Ag-Tl, Au-Tl), which are negative where unlike neighbours are commoner than by chance. Where the atoms' sizes differ much, that shell can miss the longer bonds, and since the parameters are normalised by the overall composition they can then pass their usual bounds. An ordering's symmetry copies count as arrangements here. A random arrangement's entropy is 0.182 k per atom.
100 K: E +0.1, F -0.3, S 0.048, C 0.037, lowest 40%, α 0.59 1.00 -3.76 1.00 0.73 1.00; 45% has left the framework
200 K: E +0.4, F -0.8, S 0.069, C 0.023, lowest 18%, α -0.01 1.00 -1.97 1.00 0.20 1.00; 42% has left the framework
300 K: E +0.6, F -1.5, S 0.078, C 0.025, lowest 10%, α -0.18 1.00 -1.45 1.00 -0.02 1.00; 41% has left the framework
450 K: E +1.0, F -2.5, S 0.090, C 0.034, lowest 5.9%, α -0.31 1.00 -1.07 0.97 -0.20 1.00; 38% has left the framework; 3.1% rests on samples worth 24 independent ones
600 K: E +1.5, F -3.8, S 0.101, C 0.042, lowest 3.7%, α -0.39 1.00 -0.82 0.90 -0.29 0.98; 35% has left the framework; 8.6% rests on samples worth 45 independent ones
750 K: E +2.0, F -5.2, S 0.111, C 0.045, lowest 2.5%, α -0.45 1.00 -0.66 0.80 -0.34 0.94; 32% has left the framework; 16% rests on samples worth 74 independent ones
900 K: E +2.6, F -6.6, S 0.119, C 0.046, lowest 1.8%, α -0.48 0.99 -0.56 0.69 -0.36 0.89; 28% has left the framework; 23% rests on samples worth 108 independent ones
1050 K: E +3.2, F -8.2, S 0.126, C 0.045, lowest 1.3%, α -0.49 0.98 -0.51 0.58 -0.36 0.83; 25% has left the framework; 30% rests on samples worth 143 independent ones
1200 K: E +3.8, F -9.9, S 0.132, C 0.043, lowest 1.0%, α -0.49 0.97 -0.48 0.49 -0.34 0.78; 22% has left the framework; 36% rests on samples worth 178 independent ones
1500 K: E +4.8, F -13.4, S 0.141, C 0.040, lowest 0.6%, α -0.48 0.92 -0.44 0.36 -0.31 0.67; 18% has left the framework; 46% rests on samples worth 245 independent ones
1800 K: E +5.8, F -17.2, S 0.148, C 0.037, lowest 0.4%, α -0.46 0.86 -0.42 0.27 -0.28 0.56; 15% has left the framework; 54% rests on samples worth 304 independent ones

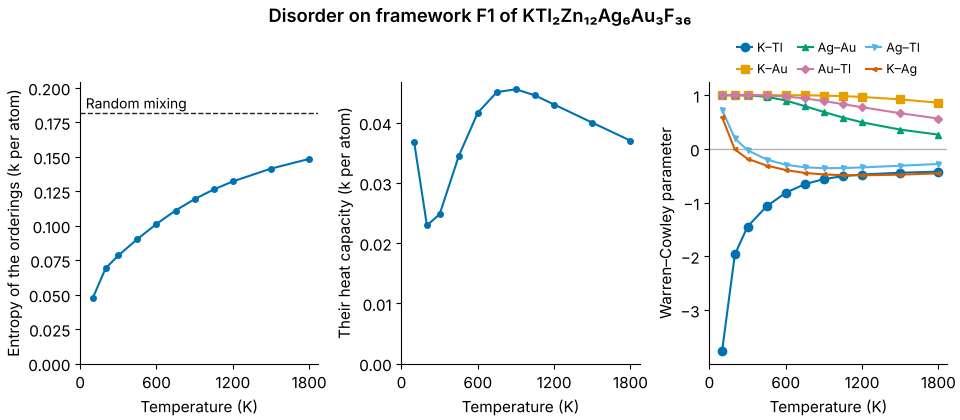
The orderings of framework F1 in equilibrium, without vibrations. Their entropy is 0.078 k per atom at 300 K and 0.119 at 900 K, against 0.182 for random mixing. A negative Warren–Cowley parameter means that unlike neighbours are commoner than by chance; up to 45% of the weight is on orderings that left the framework.

The lowest ordering of F1:
P1; a 7.452, b 9.181, c 12.835, α 82.4, β 89.3, γ 66.9
K 0.666 0.416 0.999
Tl 0.001 0.083 0.998
Tl 0.331 0.750 0.998
Zn 0.724 0.629 0.261
Zn 0.940 0.869 0.738
Zn 0.226 0.630 0.260
Zn 0.443 0.869 0.739
Zn 0.057 0.297 0.260
Zn 0.275 0.535 0.740
Zn 0.559 0.298 0.260
Zn 0.776 0.536 0.739
Zn 0.392 0.963 0.262
Zn 0.608 0.203 0.739
Zn 0.891 0.965 0.260
Zn 0.108 0.204 0.739
Ag 0.744 0.833 0.485
Ag 0.577 0.494 0.512
Ag 0.076 0.500 0.485
Ag 0.911 0.161 0.511
Ag 0.409 0.167 0.486
Ag 0.245 0.827 0.512
Au 0.501 0.084 0.001
Au 0.830 0.747 0.000
Au 0.165 0.415 0.000
F 0.391 0.438 0.365
F 0.275 0.011 0.840
F 0.968 0.845 0.896
F 0.751 0.605 0.415
F 0.428 0.730 0.268
F 0.239 0.768 0.737
F 0.601 0.236 0.585
F 0.691 0.645 0.102
F 0.400 0.492 0.158
F 0.264 0.057 0.634
F 0.978 0.635 0.745
F 0.023 0.531 0.251
F 0.724 0.104 0.365
F 0.606 0.673 0.842
F 0.315 0.506 0.899
F 0.086 0.272 0.414
F 0.761 0.396 0.270
F 0.572 0.436 0.734
F 0.934 0.904 0.584
F 0.015 0.324 0.101
F 0.731 0.161 0.158
F 0.599 0.724 0.635
F 0.310 0.302 0.745
F 0.355 0.199 0.250
F 0.059 0.771 0.366
F 0.936 0.343 0.842
F 0.638 0.185 0.898
F 0.418 0.939 0.415
F 0.094 0.064 0.267
F 0.906 0.102 0.737
F 0.266 0.571 0.585
F 0.362 0.985 0.104
F 0.062 0.824 0.160
F 0.932 0.390 0.635
F 0.643 0.970 0.744
F 0.690 0.864 0.251
K has 8 F at 2.69–2.79 Å; Tl has 8 F at 2.76–2.83 Å; Zn has 6 F at 1.96–2.07 Å; Ag has 4 F at 2.22–2.58 Å; Au has 2 F at 2.01 Å.
Volume 13.33 Å³/atom. Energy 0.0 meV/atom.

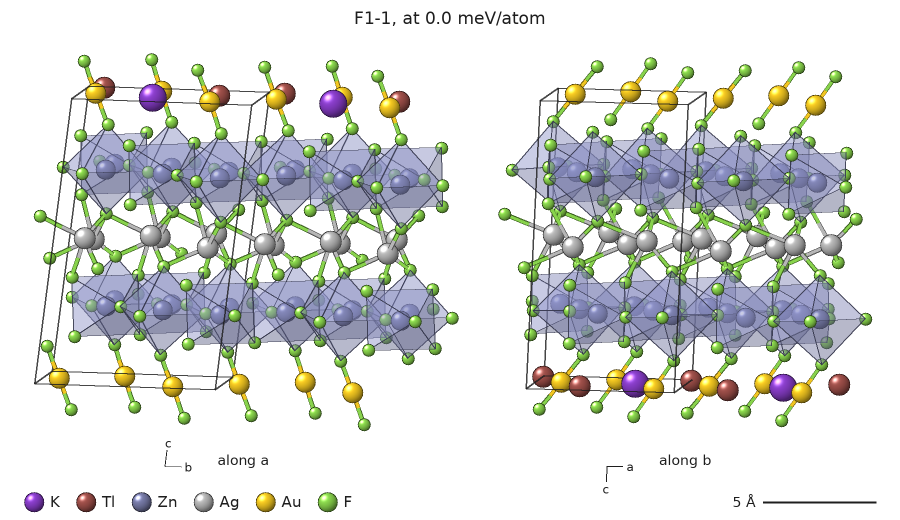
F1-1, at 0.0 meV/atom, seen along a (left) and along b (right), with its conventional cell outlined. Polyhedra are drawn round Zn, and the bonds of K and Tl are left out.

The special quasirandom structure of F1, relaxed:
P1; a 7.439, b 9.152, c 13.063, α 101.8, β 92.6, γ 113.6
K 0.167 0.752 0.500
Tl 0.517 0.097 0.499
Tl 0.911 0.496 0.003
Zn 0.258 0.581 0.752
Zn 0.075 0.929 0.243
Zn 0.762 0.584 0.755
Zn 0.580 0.928 0.246
Zn 0.939 0.245 0.757
Zn 0.738 0.596 0.246
Zn 0.429 0.247 0.752
Zn 0.247 0.594 0.246
Zn 0.594 0.916 0.754
Zn 0.426 0.264 0.251
Zn 0.094 0.915 0.755
Zn 0.919 0.263 0.249
Ag 0.340 0.417 0.989
Ag 0.331 0.421 0.499
Ag 0.837 0.423 0.507
Ag 0.226 0.811 0.997
Ag 0.013 0.091 0.006
Ag 0.665 0.764 0.006
Au 0.529 0.112 0.002
Au 0.010 0.091 0.500
Au 0.669 0.746 0.501
F 0.580 0.377 0.649
F 0.750 0.043 0.147
F 0.011 0.883 0.089
F 0.172 0.534 0.598
F 0.558 0.682 0.743
F 0.784 0.834 0.265
F 0.508 0.321 0.405
F 0.335 0.632 0.907
F 0.612 0.457 0.857
F 0.758 0.146 0.348
F 0.033 0.689 0.232
F 0.965 0.481 0.775
F 0.253 0.030 0.651
F 0.389 0.720 0.141
F 0.651 0.555 0.095
F 0.887 0.211 0.598
F 0.228 0.346 0.738
F 0.448 0.496 0.264
F 0.135 0.972 0.402
F 0.003 0.275 0.909
F 0.268 0.131 0.854
F 0.418 0.807 0.347
F 0.716 0.362 0.230
F 0.638 0.151 0.760
F 0.922 0.697 0.653
F 0.069 0.382 0.144
F 0.375 0.215 0.089
F 0.527 0.854 0.594
F 0.883 0.003 0.736
F 0.131 0.171 0.262
F 0.808 0.636 0.407
F 0.660 0.984 0.915
F 0.945 0.795 0.861
F 0.097 0.475 0.354
F 0.373 0.024 0.233
F 0.304 0.823 0.771
K has 8 F at 2.58–2.78 Å; Tl has 4 or 8 F at 2.50–2.85 Å; Zn has 6 F at 1.95–2.11 Å; Ag has 2 to 8 F at 2.17–2.84 Å (uncounted ones from 2.76); Au has 2 F at 2.00–2.01 Å.
Volume 13.16 Å³/atom. Energy +4.7 meV/atom.

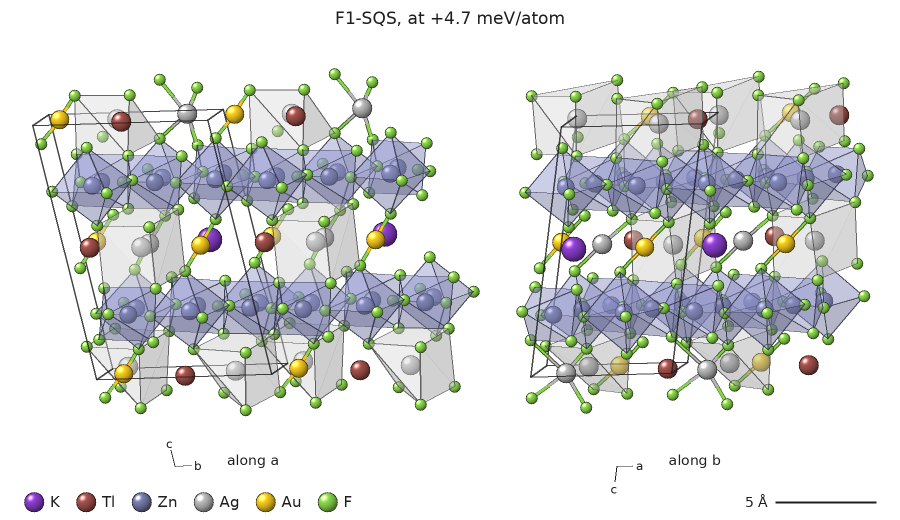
F1-SQS, at +4.7 meV/atom, seen along a (left) and along b (right), with its conventional cell outlined. Polyhedra are drawn round Zn and Ag where four to nine neighbours enclose it, and the bonds of K and Tl are left out.

## Framework F2

Framework F2 was taken from state S264. In its cell of 60 atoms, K, Ag, Au and Tl share sites, which gives 55440 arrangements. With the shared sites taken as alike it has space group C2/m, and 4 symmetry operations map the cell on itself. 1563 distinct ones were relaxed. A lattice cluster expansion proposed most of them, by importance sampling, but every energy is the potential's own.

At 900 K, kT = 0.07756 eV. For F2, the 10 largest terms g exp(−ΔE/kT), with ΔE in eV for the cell of 60 atoms above its lowest ordering, and g the number of arrangements that an ordering stands for:
34.36 × exp(−0.1139/0.07756) = 7.914
44.09 × exp(−0.1373/0.07756) = 7.509
48.26 × exp(−0.1464/0.07756) = 7.308
9.643 × exp(−0.0244/0.07756) = 7.044
210.2 × exp(−0.2637/0.07756) = 7.015
80.83 × exp(−0.1924/0.07756) = 6.762
10.56 × exp(−0.0385/0.07756) = 6.432
58.75 × exp(−0.1745/0.07756) = 6.194
36.52 × exp(−0.1439/0.07756) = 5.712
36.48 × exp(−0.1460/0.07756) = 5.553
The other 1553 orderings add 736.2.
Z = 803.6, so F = −kT ln Z = -0.5188 eV for the cell, or -8.65 meV/atom. The mean ΔE is 0.2381 eV, so S = ln Z + ⟨ΔE⟩/kT = 6.689 + 3.070 = 9.759 k for the cell, against ln 55440 = 10.923 k for a random arrangement.

The lowest ordering of F2:
Cm; a 25.090, b 8.098, c 7.855, α 90.0, β 107.6, γ 90.0
K 2a 0.500 0.000 0.336
Tl 2a 0.666 0.500 0.000
Tl 2a 0.834 0.000 0.665
Zn 4b 0.917 0.252 0.002
Zn 4b 0.582 0.748 0.675
Zn 4b 0.583 0.246 0.178
Zn 4b 0.751 0.252 0.324
Zn 4b 0.750 0.753 0.823
Zn 4b 0.917 0.251 0.500
Ag 2a 0.000 0.000 0.823
Ag 2a 0.833 0.500 0.650
Ag 2a 0.666 0.000 0.501
Ag 2a 0.500 0.500 0.350
Ag 2a 0.833 0.500 0.177
Ag 2a 0.666 0.000 0.998
Au 2a 0.501 0.000 0.836
Au 2a 0.666 0.500 0.501
Au 2a 0.833 0.000 0.165
F 4b 0.665 0.221 0.779
F 4b 0.500 0.292 0.124
F 4b 0.999 0.246 0.553
F 4b 0.833 0.297 0.882
F 2a 0.899 0.000 0.045
F 2a 0.914 0.500 0.527
F 4b 0.926 0.207 0.766
F 4b 0.591 0.797 0.435
F 4b 0.910 0.700 0.238
F 4b 0.575 0.293 0.922
F 2a 0.578 0.500 0.647
F 2a 0.579 0.000 0.151
F 4b 0.834 0.739 0.441
F 4b 0.668 0.216 0.221
F 2a 0.569 0.000 0.722
F 2a 0.601 0.500 0.256
F 4b 0.758 0.294 0.078
F 4b 0.742 0.793 0.565
F 2a 0.765 0.000 0.275
F 2a 0.732 0.500 0.745
F 2a 0.753 0.500 0.352
F 2a 0.751 0.000 0.851
F 2a 0.937 0.500 0.968
F 2a 0.920 0.000 0.479
K has 12 F at 2.68–3.01 Å; Tl has 12 F at 2.75–3.03 Å; Zn has 6 F at 1.96–2.15 Å; Ag has 7 to 10 F at 2.44–2.92 Å (uncounted ones from 2.95); Au has 2 F at 2.12–2.16 Å.
Volume 12.68 Å³/atom. Energy +9.8 meV/atom.

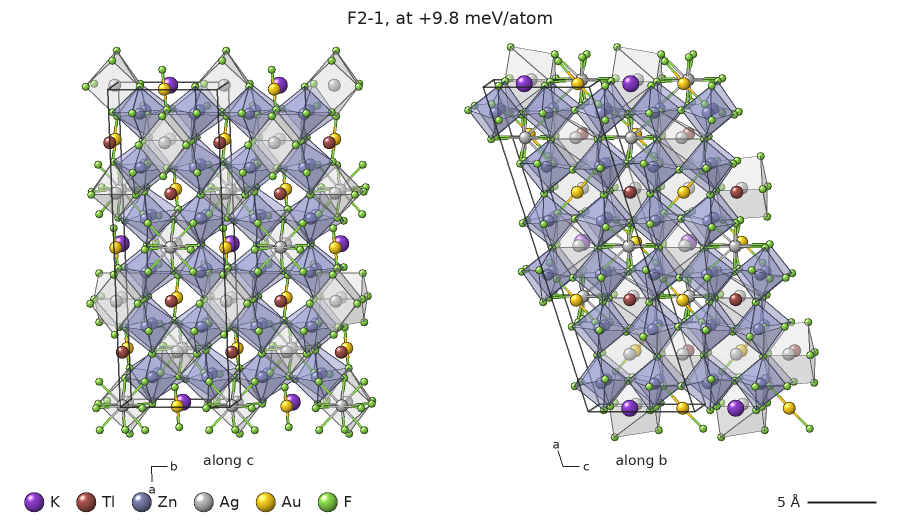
F2-1, at +9.8 meV/atom, seen along c (left) and along b (right), with its conventional cell outlined. Polyhedra are drawn round Zn and Ag where four to nine neighbours enclose it, and the bonds of K and Tl are left out.

The special quasirandom structure of F2, relaxed:
P1; a 7.970, b 7.974, c 13.176, α 107.5, β 106.8, γ 90.1
K 0.498 0.664 0.998
Tl 0.830 0.000 0.670
Tl 0.670 0.833 0.334
Zn 0.340 0.005 0.167
Zn 0.154 0.343 0.833
Zn 0.668 0.822 0.832
Zn 0.173 0.836 0.839
Zn 0.654 0.328 0.837
Zn 0.499 0.660 0.501
Zn 0.001 0.173 0.500
Zn 0.492 0.164 0.498
Zn 0.004 0.664 0.496
Zn 0.850 0.997 0.170
Zn 0.335 0.501 0.169
Zn 0.841 0.496 0.165
Ag 0.505 0.165 0.002
Ag 0.665 0.335 0.336
Ag 0.330 0.497 0.660
Ag 0.828 0.498 0.664
Ag 0.172 0.332 0.332
Ag 0.174 0.832 0.334
Au 0.001 0.166 0.002
Au 0.002 0.665 0.002
Au 0.332 0.999 0.668
F 0.517 0.199 0.667
F 0.800 0.844 0.999
F 0.201 0.484 0.001
F 0.450 0.120 0.333
F 0.109 0.024 0.200
F 0.580 0.495 0.153
F 0.348 0.244 0.145
F 0.189 0.576 0.808
F 0.867 0.761 0.195
F 0.681 0.082 0.848
F 0.889 0.346 0.807
F 0.436 0.867 0.863
F 0.892 0.527 0.329
F 0.094 0.233 0.668
F 0.567 0.754 0.666
F 0.750 0.439 0.001
F 0.412 0.322 0.865
F 0.911 0.792 0.807
F 0.612 0.561 0.810
F 0.475 0.903 0.479
F 0.133 0.111 0.876
F 0.019 0.442 0.537
F 0.239 0.633 0.474
F 0.754 0.178 0.516
F 0.250 0.895 0.003
F 0.447 0.544 0.336
F 0.892 0.135 0.334
F 0.142 0.811 0.672
F 0.763 0.668 0.514
F 0.233 0.171 0.471
F 0.004 0.905 0.476
F 0.850 0.216 0.118
F 0.515 0.423 0.530
F 0.345 0.763 0.190
F 0.592 0.993 0.147
F 0.103 0.504 0.198
K has 12 F at 2.69–3.21 Å; Tl has 12 F at 2.67–3.16 Å; Zn has 6 F at 1.97–2.20 Å; Ag has 4 to 10 F at 2.40–2.92 Å (uncounted ones from 2.89); Au has 2 F at 2.15–2.17 Å.
Volume 12.68 Å³/atom. Energy +14.3 meV/atom.

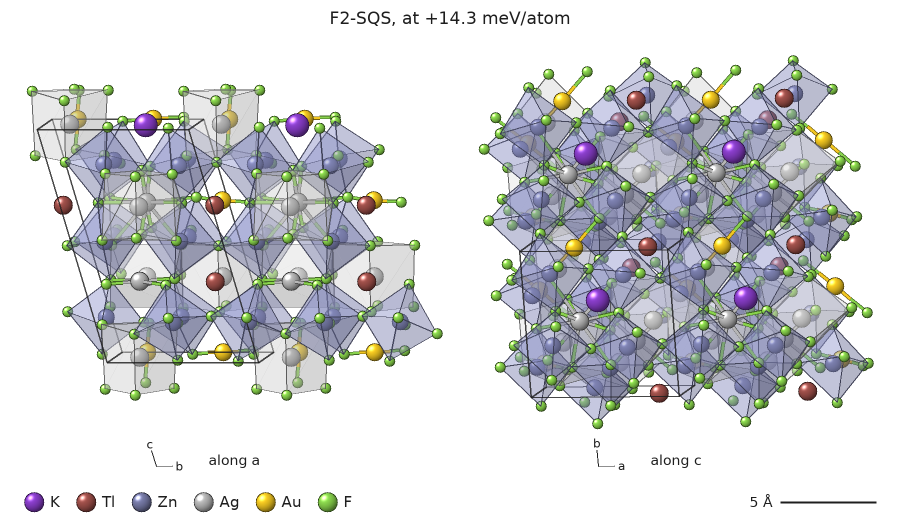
F2-SQS, at +14.3 meV/atom, seen along a (left) and along c (right), with its conventional cell outlined. Polyhedra are drawn round Zn and Ag where four to nine neighbours enclose it, and the bonds of K and Tl are left out.

## Framework F3

Framework F3 was taken from state S374. In its cell of 60 atoms, K, Ag, Au and Tl share sites, which gives 55440 arrangements. With the shared sites taken as alike it has space group P1, and 1 symmetry operations map the cell on itself. 1035 distinct ones were relaxed. A lattice cluster expansion proposed most of them, by importance sampling, but every energy is the potential's own. In 197 the atoms left the framework as they relaxed.

At 300 K, kT = 0.02585 eV. For F3, the 10 largest terms g exp(−ΔE/kT), with ΔE in eV for the cell of 60 atoms above its lowest ordering, and g the number of arrangements that an ordering stands for:
1 × exp(−0.0000/0.02585) = 1
1 × exp(−0.0045/0.02585) = 0.8402
1 × exp(−0.0049/0.02585) = 0.8286
1 × exp(−0.0257/0.02585) = 0.3703
1 × exp(−0.0531/0.02585) = 0.1282
1 × exp(−0.0613/0.02585) = 0.09351
1 × exp(−0.0817/0.02585) = 0.04238
1 × exp(−0.0830/0.02585) = 0.04027
1 × exp(−0.0916/0.02585) = 0.0289
0.6301 × exp(−0.1109/0.02585) = 0.008623
The other 1025 orderings add 0.02559.
Z = 3.407, so F = −kT ln Z = -0.0317 eV for the cell, or -0.53 meV/atom. The mean ΔE is 0.0131 eV, so S = ln Z + ⟨ΔE⟩/kT = 1.226 + 0.506 = 1.732 k for the cell, against ln 55440 = 10.923 k for a random arrangement.

At 900 K, kT = 0.07756 eV. For F3, the 10 largest terms g exp(−ΔE/kT), with ΔE in eV for the cell of 60 atoms above its lowest ordering, and g the number of arrangements that an ordering stands for:
1 × exp(−0.0000/0.07756) = 1
1 × exp(−0.0045/0.07756) = 0.9436
1 × exp(−0.0049/0.07756) = 0.9393
1 × exp(−0.0257/0.07756) = 0.7181
1 × exp(−0.0531/0.07756) = 0.5043
1 × exp(−0.0613/0.07756) = 0.4539
1 × exp(−0.0817/0.07756) = 0.3486
1 × exp(−0.0830/0.07756) = 0.3428
1 × exp(−0.0916/0.07756) = 0.3069
1.529 × exp(−0.1442/0.07756) = 0.2383
The other 1025 orderings add 5.015.
Z = 10.81, so F = −kT ln Z = -0.1846 eV for the cell, or -3.08 meV/atom. The mean ΔE is 0.1603 eV, so S = ln Z + ⟨ΔE⟩/kT = 2.381 + 2.067 = 4.448 k for the cell, against ln 55440 = 10.923 k for a random arrangement.

For F3 against temperature: the mean energy and the free energy of the arrangements (meV/atom above the lowest state, without vibrations), their entropy and heat capacity (k per atom), the lowest ordering's share, and the Warren–Cowley parameters of nearest shared sites (K-Ag, K-Au, K-Tl, Ag-Au, Ag-Tl, Au-Tl), which are negative where unlike neighbours are commoner than by chance. Where the atoms' sizes differ much, that shell can miss the longer bonds, and since the parameters are normalised by the overall composition they can then pass their usual bounds. An ordering's symmetry copies count as arrangements here. A random arrangement's entropy is 0.182 k per atom.
100 K: E +11.8, F +11.6, S 0.019, C 0.005, lowest 45%, α -0.09 1.00 -2.27 0.68 -1.02 1.00
200 K: E +11.8, F +11.4, S 0.024, C 0.010, lowest 35%, α -0.13 1.00 -2.18 0.61 -0.97 1.00
300 K: E +12.0, F +11.2, S 0.029, C 0.015, lowest 29%, α -0.20 1.00 -2.02 0.58 -0.91 1.00
450 K: E +12.2, F +10.8, S 0.037, C 0.029, lowest 23%, α -0.31 1.00 -1.79 0.56 -0.83 0.99; 2.8% rests on samples worth 5 independent ones
600 K: E +12.7, F +10.2, S 0.048, C 0.048, lowest 17%, α -0.39 1.00 -1.62 0.55 -0.76 0.97; 7.7% rests on samples worth 10 independent ones
750 K: E +13.5, F +9.5, S 0.061, C 0.066, lowest 13%, α -0.43 0.99 -1.47 0.52 -0.68 0.92; 2.0% has left the framework; 15% rests on samples worth 19 independent ones
900 K: E +14.4, F +8.7, S 0.074, C 0.080, lowest 9.2%, α -0.46 0.96 -1.32 0.48 -0.61 0.85; 2.9% has left the framework; 25% rests on samples worth 32 independent ones
1050 K: E +15.5, F +7.6, S 0.087, C 0.089, lowest 6.5%, α -0.47 0.92 -1.17 0.43 -0.55 0.75; 3.4% has left the framework; 36% rests on samples worth 48 independent ones
1200 K: E +16.7, F +6.4, S 0.099, C 0.091, lowest 4.5%, α -0.47 0.87 -1.03 0.38 -0.50 0.64; 3.6% has left the framework; 46% rests on samples worth 64 independent ones
1500 K: E +18.9, F +3.6, S 0.119, C 0.083, lowest 2.3%, α -0.46 0.73 -0.78 0.29 -0.41 0.43; 3.3% has left the framework; 62% rests on samples worth 96 independent ones
1800 K: E +20.9, F +0.3, S 0.133, C 0.070, lowest 1.2%, α -0.43 0.61 -0.59 0.21 -0.35 0.26; 2.7% has left the framework; 74% rests on samples worth 122 independent ones

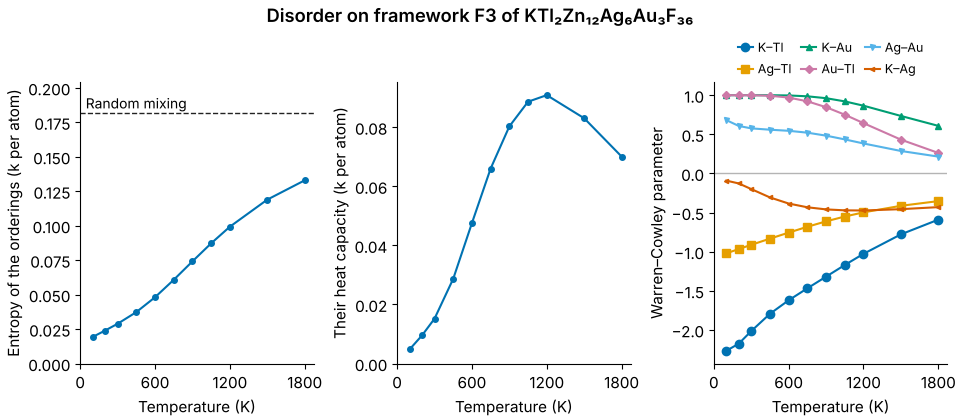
The orderings of framework F3 in equilibrium, without vibrations. Their entropy is 0.029 k per atom at 300 K and 0.074 at 900 K, against 0.182 for random mixing. A negative Warren–Cowley parameter means that unlike neighbours are commoner than by chance.

The lowest ordering of F3:
P1; a 7.505, b 9.305, c 12.557, α 91.9, β 97.1, γ 113.2
K 0.898 0.403 0.538
Tl 0.557 0.053 0.550
Tl 0.836 0.323 0.040
Zn 0.871 0.100 0.283
Zn 0.256 0.025 0.806
Zn 0.366 0.098 0.282
Zn 0.213 0.432 0.285
Zn 0.573 0.362 0.800
Zn 0.705 0.439 0.284
Zn 0.094 0.362 0.800
Zn 0.308 0.282 0.031
Zn 0.538 0.770 0.288
Zn 0.932 0.682 0.805
Zn 0.035 0.768 0.282
Zn 0.414 0.689 0.797
Ag 0.644 0.645 0.027
Ag 0.217 0.733 0.534
Ag 0.495 0.973 0.044
Ag 0.746 0.017 0.778
Ag 0.953 0.949 0.014
Ag 0.174 0.640 0.057
Au 0.060 0.060 0.544
Au 0.397 0.404 0.543
Au 0.735 0.729 0.548
F 0.835 0.588 0.181
F 0.200 0.523 0.697
F 0.919 0.661 0.644
F 0.219 0.402 0.126
F 0.571 0.002 0.278
F 0.545 0.143 0.828
F 0.947 0.701 0.964
F 0.894 0.138 0.443
F 0.580 0.275 0.377
F 0.606 0.845 0.914
F 0.277 0.250 0.776
F 0.172 0.202 0.295
F 0.171 0.921 0.177
F 0.481 0.808 0.672
F 0.228 0.982 0.644
F 0.499 0.755 0.132
F 0.909 0.334 0.269
F 0.876 0.451 0.824
F 0.282 0.073 0.972
F 0.219 0.473 0.445
F 0.924 0.609 0.390
F 0.056 0.235 0.931
F 0.624 0.590 0.791
F 0.512 0.540 0.299
F 0.482 0.258 0.166
F 0.900 0.224 0.686
F 0.578 0.335 0.640
F 0.832 0.075 0.125
F 0.233 0.657 0.269
F 0.232 0.800 0.826
F 0.532 0.384 0.958
F 0.549 0.791 0.446
F 0.244 0.934 0.386
F 0.288 0.538 0.907
F 0.971 0.909 0.805
F 0.837 0.870 0.295
K has 8 F at 2.54–2.76 Å; Tl has 7 or 8 F at 2.56–3.01 Å; Zn has 5 or 6 F at 1.93–2.20 Å; Ag has 4 to 7 F at 2.21–2.71 Å (uncounted ones from 2.74); Au has 2 F at 2.01–2.03 Å.
Volume 13.28 Å³/atom. Energy +11.7 meV/atom.

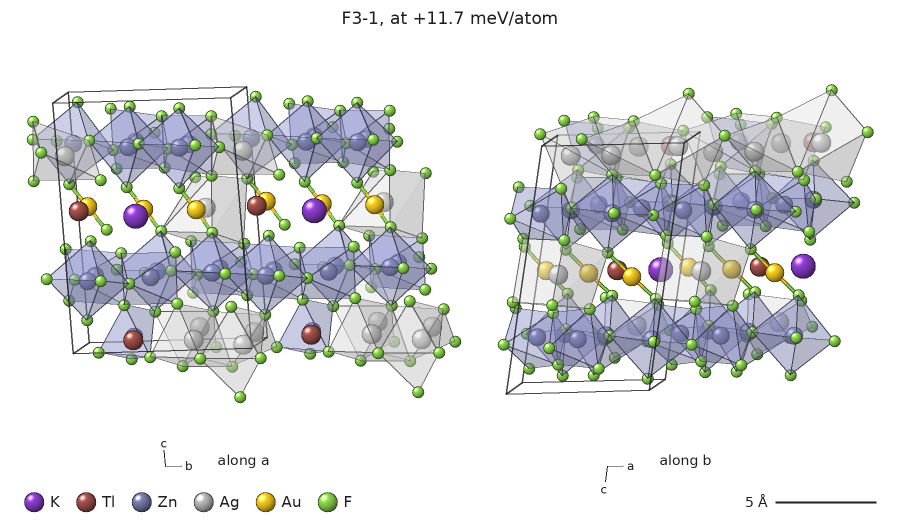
F3-1, at +11.7 meV/atom, seen along a (left) and along b (right), with its conventional cell outlined. Polyhedra are drawn round Zn and Ag, and the bonds of K and Tl are left out.

The special quasirandom structure of F3, relaxed:
P1; a 7.564, b 9.276, c 12.454, α 93.8, β 93.5, γ 113.6
K 0.815 0.082 0.777
Tl 0.645 0.650 0.548
Tl 0.092 0.563 0.050
Zn 0.844 0.092 0.288
Zn 0.276 0.038 0.798
Zn 0.338 0.087 0.282
Zn 0.191 0.421 0.298
Zn 0.615 0.372 0.786
Zn 0.681 0.425 0.295
Zn 0.154 0.405 0.794
Zn 0.329 0.295 0.035
Zn 0.511 0.761 0.291
Zn 0.959 0.695 0.794
Zn 0.015 0.757 0.289
Zn 0.472 0.733 0.797
Ag 0.234 0.721 0.544
Ag 0.431 0.926 0.044
Ag 0.964 0.985 0.006
Ag 0.317 0.333 0.568
Ag 0.533 0.058 0.531
Ag 0.887 0.399 0.527
Au 0.691 0.697 0.043
Au 0.026 0.028 0.540
Au 0.730 0.249 0.043
F 0.831 0.568 0.194
F 0.296 0.558 0.690
F 0.963 0.654 0.641
F 0.215 0.380 0.142
F 0.550 0.994 0.262
F 0.552 0.152 0.814
F 0.914 0.710 0.953
F 0.847 0.097 0.452
F 0.535 0.260 0.388
F 0.628 0.900 0.909
F 0.319 0.275 0.772
F 0.138 0.184 0.303
F 0.160 0.907 0.176
F 0.555 0.851 0.671
F 0.228 0.988 0.631
F 0.481 0.715 0.130
F 0.885 0.322 0.295
F 0.912 0.463 0.821
F 0.286 0.084 0.968
F 0.198 0.459 0.454
F 0.880 0.606 0.400
F 0.105 0.277 0.929
F 0.658 0.597 0.778
F 0.494 0.536 0.312
F 0.464 0.253 0.177
F 0.998 0.285 0.664
F 0.602 0.313 0.629
F 0.838 0.113 0.123
F 0.212 0.645 0.276
F 0.254 0.814 0.823
F 0.587 0.373 0.973
F 0.511 0.817 0.443
F 0.217 0.929 0.386
F 0.339 0.573 0.900
F 0.997 0.922 0.801
F 0.811 0.862 0.287
K has 6 F at 2.39–2.75 Å; Tl has 6 or 8 F at 2.54–3.05 Å (uncounted ones from 3.13); Zn has 5 or 6 F at 1.92–2.35 Å; Ag has 5 to 7 F at 2.26–2.78 Å (uncounted ones from 2.81); Au has 2 F at 2.01–2.08 Å.
Volume 13.26 Å³/atom. Energy +42.1 meV/atom.

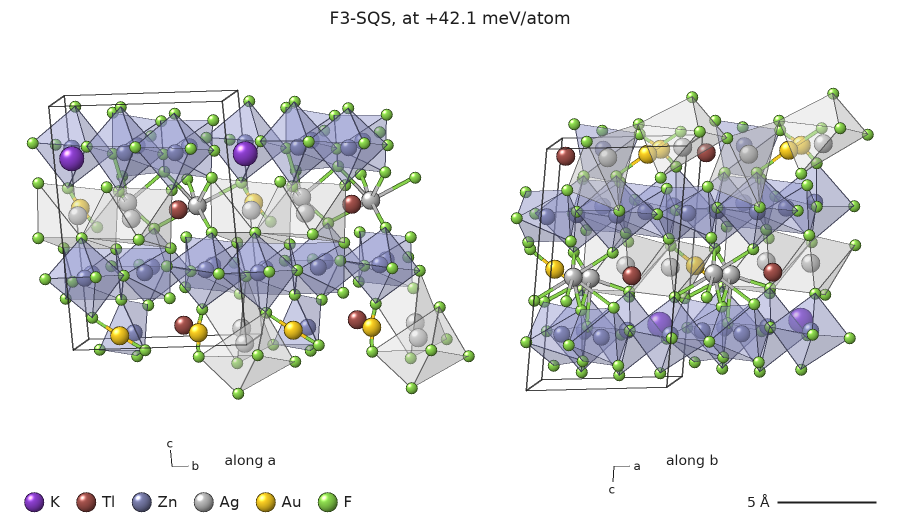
F3-SQS, at +42.1 meV/atom, seen along a (left) and along b (right), with its conventional cell outlined. Polyhedra are drawn round Zn and Ag where four to nine neighbours enclose it, and the bonds of K and Tl are left out.

## Competing phases

700 phases of these elements were relaxed in the same potential. They are known or predicted structures, some with an element swapped. The lowest mixture of them with the composition KTl2Zn12Ag6Au3F36, by shares of the atoms, with formation energies in eV per atom:
0.5000 of ZnF2 (P42/mnm), -2.6304
0.0833 of KZnF3 (Pm-3m), -2.8461
0.2667 of TlAg2F5 (Pnma), -1.4775
0.0833 of ZnAgF3 (Imma), -2.0091
0.0667 of AgAu3 (Pm-3m), -0.0521
The mixture's formation energy is -2.1172 and that of the lowest state of KTl2Zn12Ag6Au3F36 is -2.0266 eV per atom, so the crystal lies 90.6 meV/atom above the mixture at 0 K, without zero-point energy. At 0 K in this potential, KTl2Zn12Ag6Au3F36 is unstable against decomposition into ZnF2, KZnF3, TlAg2F5, ZnAgF3 and AgAu3. A competing phase that the list lacks would raise that height.

Other phases, with the space group that each started in, its formation energy in eV per atom and its height in meV per atom above that mixture's plane, which isn't unique, as the mixture has fewer phases than elements:
TlF2 (C2/c) -1.849, 0
AgAu3 (I4/mmm) -0.050, +2
AgAu7 (Fm-3m) -0.027, +3
ZnF2 (Pbcn) -2.628, +3
KTl2F7 (C2/m) -2.133, +3
AgAu4 (I4/m) -0.040, +3
AgAu8 (I4/mmm) -0.023, +3
Ag3Au8 (C2/m) -0.051, +5
Ag3Au13 (Amm2) -0.036, +5
Tl2F5 (P63mc) -1.860, +5
KTlF4 (P31) -2.303, +6
Ag3Au7 (C2/m) -0.055, +6
Au (Fm-3m) 0.000, +6
Au (Immm) 0.000, +6
TlF2 (P21/c) -1.842, +7
Ag2Au7 (P-31m) -0.038, +9
AgAu3 (P63/mmc) -0.043, +9
Tl3F5 (Pnma) -1.825, +10
TlZnF3 (Pm-3m) -2.285, +10
AgAu2 (Immm) -0.057, +11
Tl3AgF6 (P21/c) -1.670, +13
Ag3Au5 (Cmmm) -0.062, +13
AgAu5 (Cm) -0.022, +14
Au (P63/mmc) 0.009, +15
Au (Cmcm) 0.009, +15
Ag2Au3 (P4/m) -0.063, +17
Ag2Au5 (C2/c) -0.041, +18
K2TlF5 (Pnma) -2.505, +19
Ag3Au4 (Immm) -0.064, +21
Tl4Zn3F10 (I4/mmm) -2.214, +21
Ag5Au7 (P-1) -0.061, +22
KTlF4 (Pbcm) -2.285, +24
K4Zn3F10 (I4/mmm) -2.859, +26
ZnAg2F4 (Pbam) -1.717, +26
Tl3Zn2F7 (I4/mmm) -2.185, +26
AgAu (P4/mmm) -0.070, +28
KTlF4 (P21/m) -2.279, +29
AgAu (Imma) -0.069, +29
KTl2F7 (Cmmm) -2.107, +29
TlF3 (Pnma) -1.848, +30
Ag4Au5 (I4/mmm) -0.056, +32
TlAg3F6 (P21/c) -1.365, +32
ZnAgF3 (R-3) -1.976, +33
Zn2AgF5 (Cmcm) -2.206, +36
K3Zn2F7 (I4/mmm) -2.864, +36
KTl3F6 (P21/c) -2.064, +38
ZnAgF3 (Pm-3m) -1.971, +38
Tl2ZnF4 (I4/mmm) -2.113, +38
TlAgF3 (C2/c) -1.501, +39
TlAgF4 (Pnc2) -1.571, +40
AgAu6 (R-3) 0.011, +43
Tl2Zn3F8 (C2/m) -2.329, +43
AgAu (R-3m) -0.054, +44
TlAg5F8 (I-4) -1.262, +44
K2TlAgF6 (P21/c) -2.190, +45
Tl2ZnF8 (C2/m) -2.038, +45
Ag4Au3 (Immm) -0.065, +46
K2Zn3F8 (C2/m) -2.747, +50
Ag2AuF (R3m) -0.537, +51
Ag5Au4 (I4/mmm) -0.056, +53
Ag3Au2 (C2/m) -0.062, +54
K3TlF6 (P21/c) -2.593, +60
Ag5Au3 (I-4m2) -0.059, +62
KZn2F5 (Cmcm) -2.703, +62
TlF3 (R-3c) -1.814, +64
K2ZnF4 (I4/mmm) -2.874, +64
Ag2F (P-3m1) -0.715, +66
Zn3Ag2F8 (C2/m) -2.086, +67
Ag7Au5 (Pmm2) -0.046, +67
KTlF3 (C2/c) -2.310, +67
Ag2Au (Immm) -0.060, +69
ZnAg6F8 (R-3) -1.314, +74
Ag7Au3 (C2/m) -0.055, +80
TlAg5F6 (C2/m) -1.116, +80
AgF (Fm-3m) -0.996, +81
AgF (P21/m) -0.996, +81
KTl3F6 (Fm-3m) -2.020, +81
Tl2F3 (C2/m) -1.744, +82
K3TlF6 (Pn-3) -2.569, +84
K3TlF6 (Fd-3) -2.569, +84
TlF3 (Cmcm) -1.794, +84
Ag8Au3 (C2/m) -0.053, +87
TlAg4F7 (P-1) -1.255, +89
Ag5Au2 (C2/c) -0.045, +93
Ag3Au (I4/mmm) -0.051, +93
Ag3Au (Pm-3m) -0.051, +93
Ag4F3 (Cm) -0.853, +98
Ag3Au (P63/mmc) -0.045, +99
K2TlAgF6 (Fm-3m) -2.133, +102
Tl4AgF12 (I4/mmm) -1.670, +108
Tl2ZnF4 (Pnma) -2.042, +109
Zn4Ag3F12 (Im-3) -1.995, +110
TlF (Pbcm) -1.681, +111
KTl4F12 (Im-3) -1.913, +111
Ag4Au (I4/m) -0.042, +111
Tl3F4 (R-3m) -1.705, +112
Ag7Au2 (P-31m) -0.036, +113
KAg5F6 (C2/m) -1.312, +114
ZnAg3F6 (P21/c) -1.518, +114
Tl2AgF3 (C2/c) -1.439, +114
Ag3F2 (C2/m) -0.785, +115
Tl2Ag2F7 (C2/m) -1.463, +115
TlF (P4/nmm) -1.675, +116
TlF (Aem2) -1.675, +116
Ag13Au3 (Amm2) -0.036, +120
Ag6Au5 (C2/m) 0.014, +120
Ag6F5 (C2/m) -0.874, +122
TlAg3F7 (Cm) -1.325, +124
Ag5Au (Cmmm) -0.034, +125
Tl4AgF5 (I4/m) -1.522, +127
Tl2Ag5F12 (C2/m) -1.329, +132
Tl2F5 (C2/c) -1.733, +133
Tl2AgF6 (P42/mnm) -1.556, +134
Zn2Ag2F7 (Fd-3m) -1.870, +135
K3TlF6 (Fm-3m) -2.516, +137
Ag13Au2 (P-1) -0.026, +139
Ag7Au (Fm-3m) -0.026, +141
Tl2AgF8 (C2/m) -1.597, +143
Ag5AuF4 (Cm) -0.738, +144
Ag8Au (I4/mmm) -0.024, +146
K4ZnF6 (R-3c) -2.874, +149
Ag5F2 (C2/m) -0.547, +150
Tl3F8 (Pm-3m) -1.714, +156
KAg2F3 (Cmc21) -1.612, +163
KAg3F4 (Pm-3n) -1.433, +167
Ag4F3 (Amm2) -0.783, +167
Ag6Au (R-3m) 0.006, +170
KAgF2 (I41/amd) -1.952, +172
K3ZnF5 (I4/mcm) -2.817, +173
Ag3F4 (I-42d) -1.030, +174
TlF (Fm-3m) -1.616, +176
KTl3F4 (Pm) -1.960, +176
KAgF2 (C2/m) -1.946, +177
ZnAgF4 (P21/c) -1.822, +180
KTl4F5 (I4/m) -1.886, +182
ZnAg2F5 (Cc) -1.589, +182
TlAg6F12 (R-3) -1.202, +184
Ag5F6 (C2/m) -0.974, +184
Ag5F7 (P-1) -1.040, +185
KAg2F4 (P21/m) -1.615, +187
TlAg2F6 (P21/c) -1.345, +187
K3Zn4F12 (Im-3m) -2.578, +188
KTl5F6 (C2/m) -1.833, +188
Ag (Fm-3m) 0.000, +190
KAgF2 (P63/mmc) -1.933, +190
Ag (P63/mmc) 0.001, +191
Zn2Ag5F12 (C2/m) -1.515, +193
Ag (P63/mmc) 0.004, +194
KAg5F8 (P-1) -1.307, +195
KAg4F7 (Cm) -1.377, +196
TlAgF3 (R3m) -1.338, +202
TlAgF3 (Pm-3m) -1.338, +202
TlAgF3 (Cm) -1.338, +202
K2AgF3 (P-3m1) -2.269, +203
KAg2F4 (Pnma) -1.598, +204
K2AgF3 (C2/c) -2.268, +204
KTl2F3 (Immm) -2.045, +205
K2AgF3 (C2/m) -2.266, +206
ZnAg3Au12 (P4/mmm) -0.082, +206
K2AgF4 (P21/c) -2.192, +207
KAgF2 (R-3m) -1.915, +208
TlAg7F12 (Im-3) -1.116, +210
KAuF4 (I4/mcm) -1.824, +216
KAuF4 (C2/c) -1.824, +216
KAuF4 (P2/c) -1.824, +216
K3AgF4 (I4/mmm) -2.429, +218
ZnAgAu14 (Amm2) -0.043, +222
KTlF2 (R-3m) -2.259, +222
KAgF3 (Pnma) -1.869, +222
KAg7F12 (Im-3) -1.242, +222
K4AgF5 (I4/m) -2.527, +225
K2AgF3 (Cmcm) -2.246, +226
K2AgF4 (Cmce) -2.171, +229
K5AgF6 (C2/m) -2.590, +230
ZnAg6F12 (R-3) -1.277, +232
KAg6F8 (P-3) -1.182, +233
K2TlF3 (C2/m) -2.475, +236
K3Ag2F7 (Ccce) -2.035, +236
AgAuF4 (I4/mcm) -1.102, +240
TlAuF4 (C2/c) -1.338, +242
K3TlF4 (P4mm) -2.582, +244
K4TlF5 (I4) -2.650, +244
KAgF3 (Pm-3m) -1.846, +246
K5TlF6 (C2/m) -2.694, +246
Ag2F3 (R-3c) -1.008, +246
Ag3F4 (P63/m) -0.952, +252
K2Ag2F5 (C2/m) -1.854, +252
KF (Fm-3m) -2.916, +253
K2Ag3F6 (P-62m) -1.664, +254
KTl2F8 (C2/m) -1.864, +257
KAgF3 (Pm-3m) -1.833, +258
K3Ag2F6 (I4/mmm) -2.041, +258
K3Ag2F7 (I4/mmm) -2.012, +260
K4Ag3F10 (I4/mmm) -1.958, +260
K2AgF4 (I4/mmm) -2.138, +262
KAg3F6 (Cmmm) -1.408, +265
TlAuF6 (P41212) -1.407, +270
ZnAg2Au9 (P4/mmm) -0.092, +275
Ag6AuF12 (P-1) -1.022, +279
Ag3F5 (C2/m) -1.012, +287
KAg6F12 (R-3m) -1.236, +295
K3Zn5F15 (P4/mbm) -2.417, +296
Ag5F8 (C2/m) -0.986, +296
K4Au3F12 (Im-3) -1.863, +299
K2Ag3F8 (P4/mmm) -1.625, +300
ZnAg2Au8 (C2/m) -0.090, +309
ZnAg5Au6 (P2/m) -0.101, +311
AgF2 (Pbca) -1.061, +312
AgF2 (P21/c) -1.057, +315
KF (Pm-3m) -2.851, +319
K2AuF4 (P21/c) -2.053, +320
KAg2F5 (I4/mmm) -1.501, +321
K3Ag4F12 (Im-3) -1.650, +322
Ag2F3 (R-3c) -0.922, +332
KAgF4 (I4/mcm) -1.735, +336
KAgF4 (Ibam) -1.735, +336
ZnAg6Au5 (Immm) -0.085, +343
K3AgF6 (P21/c) -2.167, +343
ZnAg12Au3 (P4/mmm) -0.048, +344
K4Zn3F12 (I41/amd) -2.442, +346
K4Ag3F12 (Im-3) -1.842, +350
ZnAg3Au6 (P21/m) -0.106, +351
ZnAu2F8 (P21/c) -1.438, +352
TlAu5 (P6/mmm) 0.079, +354
KAu12 (I4/mmm) 0.012, +354
K2AgF5 (C2/c) -1.988, +357
KAu2F7 (C2/c) -1.450, +364
ZnAg4Au5 (P4/mmm) -0.110, +365
ZnAu8 (C2/m) -0.076, +370
TlAg8 (I4/mmm) 0.026, +374
Au2F (P1) -0.283, +376
KAg6Au6 (Immm) -0.050, +377
ZnAu2F8 (P4/mcc) -1.411, +379
TlAgF6 (P-1) -1.318, +381
K6Zn3F14 (P3) -2.471, +382
ZnAg2Au6 (P42/mnm) -0.098, +388
ZnAg14Au (Amm2) -0.024, +390
TlAg4F12 (I4/m) -1.129, +397
K3ZnF6 (I4/m) -2.490, +397
ZnAg5Au4 (P-1) -0.093, +400
TlAg7 (Fm-3m) 0.033, +402
K3ZnF6 (P21/c) -2.484, +404
AgAuF5 (P-1) -1.017, +414
KAuF5 (P-1) -1.609, +420
ZnAu7 (Fm-3m) -0.076, +425
KZn2F6 (P-31m) -2.250, +426
ZnAg9Au2 (P4/mmm) -0.047, +427
Tl2Au7 (R-3m) 0.063, +427
K2Ag2Au15 (R-3m) -0.058, +428
ZnAg2Au5 (I4/mmm) -0.119, +428
KAg8Au4 (I4/mmm) -0.025, +431
AgAu2F8 (P21/c) -1.016, +431
KAg2F6 (P4/mmm) -1.400, +438
K2ZnF5 (Pnma) -2.376, +441
K2ZnF5 (P4/mmm) -2.370, +447
ZnAgF5 (P-1) -1.540, +456
TlAu3 (C2/m) 0.055, +465
ZnAg2F8 (P21/c) -1.358, +465
KTlAu10 (Pmmm) -0.019, +485
TlAu3 (Pmmn) 0.083, +492
Ag2F5 (P-1) -0.960, +497
K6TlF12 (R-3) -2.203, +504
K3Zn2F9 (P-3m1) -2.252, +514
K3AgF7 (Cm) -1.946, +515
Zn2Au13 (P-1) -0.018, +516
ZnAu6 (R-3m) -0.054, +518
AuF (Pnma) -0.467, +519
K2AgF6 (P-3m1) -1.780, +523
Au3F8 (P21/c) -0.905, +525
KAuF6 (R-3) -1.496, +525
ZnAg5Au2 (Pbam) -0.086, +529
KAuF6 (R-3m) -1.490, +531
KZnF4 (C2/c) -2.164, +535
Ag3F8 (P21/c) -0.938, +542
AuF3 (P6122) -0.931, +544
KAuF6 (R-3) -1.474, +547
ZnAu5 (Cmmm) -0.113, +552
Au2F5 (P-1) -0.847, +558
K2AgF6 (Fm-3m) -1.741, +562
ZnAu5 (P-62m) -0.096, +569
ZnAu5 (R32) -0.096, +570
KZn3F9 (P6/mmm) -2.040, +571
KAg4F12 (Im-3m) -1.116, +573
AgAuF6 (R-3) -0.921, +576
TlAu2 (Fd-3m) 0.035, +579
KAg12 (I4/mmm) 0.076, +588
K6AuF12 (R-3) -2.034, +588
ZnAg6Au (Amm2) -0.049, +590
ZnAg8 (I4/mmm) -0.018, +591
ZnAg2Au3 (Cmmm) -0.135, +592
TlAu2 (P63/mmc) 0.051, +595
KTl2Au9 (R-3m) -0.040, +599
Ag3AuF12 (P-1) -0.905, +604
Zn2AgAu8 (C2/m) -0.130, +612
AuF2 (Cmce) -0.698, +614
AuF2 (P21/c) -0.698, +614
KAu5 (P6/mmm) -0.120, +614
Zn3AgAu12 (P4/mmm) -0.137, +622
Zn3Au13 (P4mm) -0.125, +622
Zn2Ag5Au5 (C2/m) -0.117, +625
ZnAg7 (Fm-3m) -0.020, +642
ZnAg3Au2 (Cmmm) -0.106, +652
KAgF5 (C2/m) -1.402, +653
Zn2Ag4Au5 (Pbam) -0.134, +659
AgF3 (P6122) -0.856, +664
KAgF5 (C2/c) -1.382, +673
K2F3 (Imma) -2.252, +677
ZnAu4 (Pnma) -0.120, +677
Tl3Au5 (P-1) 0.067, +678
AgAuF7 (Pnma) -0.871, +679
ZnAgAu3 (P-1) -0.151, +683
ZnAu2F12 (C2/c) -1.138, +698
K6ZnF12 (R-3) -2.129, +702
K2Ag17 (R-3m) 0.072, +702
ZnAgF6 (R-3) -1.289, +703
KAg2Au3 (P6/mmm) -0.092, +704
Tl2Au3 (Fdd2) 0.064, +715
ZnAu4 (R-3m) -0.080, +718
Zn2Ag5Au4 (P2/m) -0.091, +718
K6AgF12 (R-3) -1.914, +718
Zn2Ag13 (P-1) 0.027, +720
ZnAg6 (R-3m) 0.008, +737
K2ZnF6 (Fm-3m) -1.980, +742
Tl2Au3 (P-3m1) 0.096, +747
ZnAg2Au2 (C2/c) -0.123, +748
K2Ag5Au5 (Pmmm) -0.059, +752
AgF3 (R-3c) -0.761, +759
TlF5 (Cm) -1.144, +763
AgAu2F12 (P-1) -0.819, +766
Tl3Au4 (P21/m) 0.071, +768
Zn2Au7 (P-3m1) -0.110, +775
KAg3Au2 (P6/mmm) -0.039, +787
Tl6Au7 (R-3m) 0.040, +791
ZnAg5 (R32) -0.023, +795
ZnAg5 (P-62m) -0.023, +795
Zn2Ag8Au (C2/m) -0.058, +801
Zn2Ag3Au4 (C2/m) -0.142, +804
ZnAg3Au (C2/m) -0.093, +815
Tl5Au6 (Cmmm) 0.078, +817
ZnAu3 (Cmce) -0.172, +823
ZnAu3 (I41/acd) -0.172, +823
KAgF6 (R-3m) -1.219, +825
ZnAu3 (Cmcm) -0.166, +829
ZnAu3 (P63/mmc) -0.161, +834
K2Au7 (R-3m) -0.139, +838
TlAu (P21/m) 0.033, +845
Zn2AgAu5 (Pbam) -0.164, +854
TlAu (P63/mmc) 0.043, +856
TlAu (Pnma) 0.051, +864
ZnAgAu2 (P4/mmm) -0.175, +866
ZnAgAu2 (Pmmm) -0.175, +866
Zn3Ag13 (Amm2) -0.028, +870
AuF4 (Fdd2) -0.693, +880
ZnAgAu2 (Fm-3m) -0.131, +910
KF2 (C2) -1.854, +914
Zn3Au8 (C2/m) -0.170, +915
ZnAg4 (Immm) -0.026, +919
KF2 (I4/mmm) -1.841, +927
Zn2Ag6Au (C2/m) -0.068, +940
Zn3Ag2Au6 (C2/m) -0.169, +950
KAg5 (P6/mmm) 0.063, +950
KAu3 (R-3m) -0.145, +954
ZnAg2Au (I4/mmm) -0.133, +954
AuF5 (P21/c) -0.682, +956
AuF5 (Pnma) -0.672, +966
Tl5Au4 (C2/m) 0.064, +966
Tl4Au3 (P-3) 0.040, +968
Zn2Au5 (C2/c) -0.166, +970
K3Ag2Au7 (R-3m) -0.139, +990
K3AgAu8 (R3m) -0.118, +996
KF2 (P42/mnm) -1.764, +1004
Zn2Ag7 (P-62m) -0.024, +1005
Zn3Au7 (C2/m) -0.184, +1009
Tl7Au5 (Cm) 0.065, +1012
Zn2Ag5Au (Pbam) -0.085, +1025
Zn3AgAu6 (P21/m) -0.185, +1026
Zn4Au9 (I4/m) -0.189, +1034
KTl2Au4 (I4/mcm) -0.048, +1043
Tl3Au2 (Pnma) 0.070, +1044
Zn3Ag2Au5 (C2/c) -0.163, +1067
Tl5Au3 (Pbam) 0.063, +1077
Tl7Au4 (P-6m2) 0.049, +1081
ZnAg3 (Cmce) -0.045, +1088
ZnAg3 (Pm-3m) -0.043, +1090
Tl2Au (I4/mcm) 0.010, +1091
ZnAg3 (P63/mmc) -0.040, +1093
ZnAg3 (I4/mmm) -0.040, +1093
K3TlAu8 (R3m) -0.133, +1099
Tl2Au (C2/m) 0.022, +1103
Tl2Au (Fm-3m) 0.028, +1109
Zn4Ag4Au5 (I4/m) -0.164, +1116
ZnAu2 (Cmcm) -0.202, +1123
ZnAu2 (I4/mmm) -0.196, +1129
ZnAu2 (Immm) -0.196, +1129

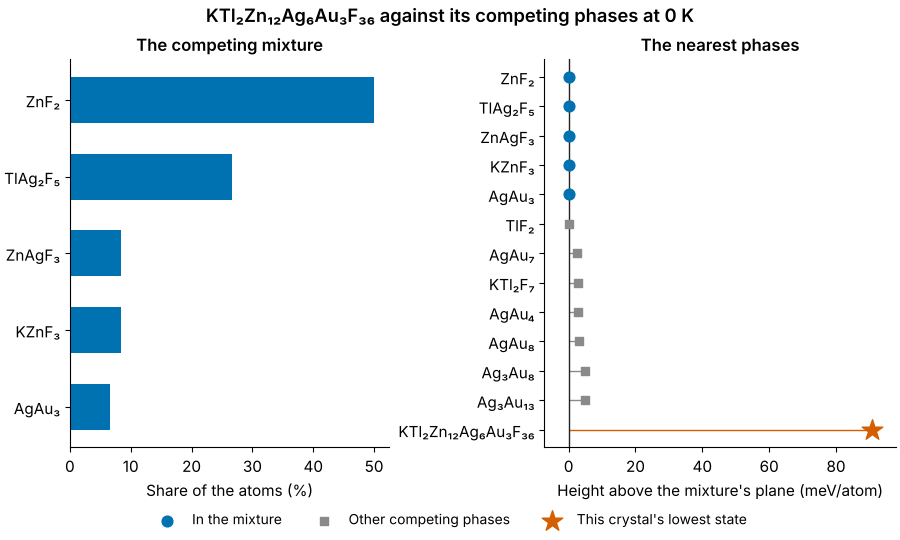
At 0 K the lowest state of KTl2Zn12Ag6Au3F36 lies 90.6 meV/atom above the lowest mixture of the competing phases that were tried, which by shares of the atoms is 50% ZnF2, 27% TlAg2F5, 8.3% ZnAgF3, 8.3% KZnF3 and 6.7% AgAu3. On the right, the lowest form of each nearby phase is set against a plane through the mixture's energies. With fewer phases than elements that plane isn't unique, so the other phases' heights depend on its choice.

## The polymorphs against temperature

A polymorph is one ordered structure, or one framework with all its orderings, and states of nearly the same structure count as one. Its free energy is its static energy, with the free energy of its own orderings if it has any, plus harmonic vibrations, which for a framework are interpolated between those of up to three orderings. The symmetry copies of a framework's lowest ordering don't count as entropy in it, though some may remain where its symmetry wasn't found. Polymorphs don't mix: at each temperature the crystal takes the one of lowest free energy. The harmonic estimate flatters floppy frameworks, above all when hot, and knows nothing of melting. Orderings are worked out for only a few frameworks at most, so any other polymorph has no entropy of mixing, and its free energy is an upper bound.

The polymorphs in order of free energy at 300 K, with the space group (at a tolerance of its own, so it can differ from the other tables') and the volume in Å³/atom of the lowest state, and the energy in meV per atom above the products: static, and then the free energy at 100, 300, 600 and 900 K:
F1, P1, 13.33: +90.6; +89.4, +86.5, +81.4, +76.6 (orderings of one framework)
F1-3, P1, 12.92: +91.0; +89.9, +88.0, +85.1, +83.1 (vibrations borrowed from the most alike state)
F2, Cm, 12.68: +100.4; +97.3, +94.0, +87.3, +80.6 (orderings of one framework)
S446, P1, 12.68: +103.5; +100.7, +98.4, +94.5, +91.4
S396, P1, 13.56: +102.8; +101.2, +98.5, +94.6, +91.8
F3, P1, 13.28: +102.4; +101.1, +99.0, +95.5, +92.3 (orderings of one framework)
S745, Cm, 12.91: +105.3; +102.4, +99.8, +95.3, +91.7
S587, P1, 13.52: +104.7; +102.8, +99.8, +95.5, +92.2
S1072, P1, 13.18: +106.2; +104.2, +101.4, +97.2, +94.0 (vibrations borrowed from the most alike state)
S1201, P1, 13.44: +106.5; +104.5, +101.7, +97.5, +94.3 (vibrations borrowed from the most alike state)
S1968, P1, 13.66: +109.6; +107.7, +104.9, +100.7, +97.5 (vibrations borrowed from the most alike state)
S1971, P-3, 13.37: +109.7; +106.9, +104.9, +101.2, +98.4 (vibrations borrowed from the most alike state)
S2193, Cm, 12.60: +111.7; +108.4, +105.4, +100.2, +95.9 (vibrations borrowed from the most alike state)
S2447, P1, 12.64: +112.6; +109.3, +106.3, +101.1, +96.8 (vibrations borrowed from the most alike state)
S2683, P1, 13.82: +120.7; +119.6, +117.9, +115.6, +114.4 (vibrations borrowed from the most alike state)
S2723, P1, 14.08: +128.0; +126.7, +124.8, +122.1, +120.5 (vibrations borrowed from the most alike state)

Would KTl2Zn12Ag6Au3F36 split into other compounds? At each temperature in K, its lowest polymorph, that polymorph's free energy in meV per atom above the products', so that it splits where this is positive, and the reaction:
0 (static): S1, +90.6; KTl2Zn12Ag6Au3F36 → 10 ZnF2 + KZnF3 + 2 TlAg2F5 + ZnAgF3 + AgAu3
100: F1, +89.4; KTl2Zn12Ag6Au3F36 → KZnF3 + 7 ZnF2 + 3 Au + TlF2 + TlAg2F5 + 4 ZnAgF3
200: F1, +88.0; KTl2Zn12Ag6Au3F36 → KZnF3 + 7 ZnF2 + 3 Au + TlF2 + TlAg2F5 + 4 ZnAgF3
300: F1, +86.5; KTl2Zn12Ag6Au3F36 → KZnF3 + 7 ZnF2 + 3 Au + TlF2 + TlAg2F5 + 4 ZnAgF3
450: F1, +84.0; KTl2Zn12Ag6Au3F36 → KZnF3 + 7 ZnF2 + 3 Au + TlF2 + TlAg2F5 + 4 ZnAgF3
600: F1, +81.4; KTl2Zn12Ag6Au3F36 → 6 ZnF2 + 3 Au + TlF2 + 6 ZnAgF3 + KTlF4
750: F1, +78.9; KTl2Zn12Ag6Au3F36 → 6 ZnF2 + 3 Au + TlF2 + 6 ZnAgF3 + KTlF4
900: F1, +76.6; KTl2Zn12Ag6Au3F36 → 6 ZnF2 + 3 Au + TlF2 + 6 ZnAgF3 + KTlF4

In this potential, at 100, 200, 300 and 450 K KTl2Zn12Ag6Au3F36 is unstable, and would split into Au, KZnF3, TlAg2F5, TlF2, ZnAgF3 and ZnF2; at 600, 750 and 900 K it is unstable, and would split into Au, KTlF4, TlF2, ZnAgF3 and ZnF2. The products are the lowest mixture of the competing phases at each temperature, as ordered harmonic solids or ideal gases at 1 bar. There are no liquids, so a temperature at which a gas appears is rough. They form no solid solutions, which flatters a hot crystal. Nothing here says how fast it would split. Among the products at 0 K, ZnAgF3 came from a known structure with an element swapped.

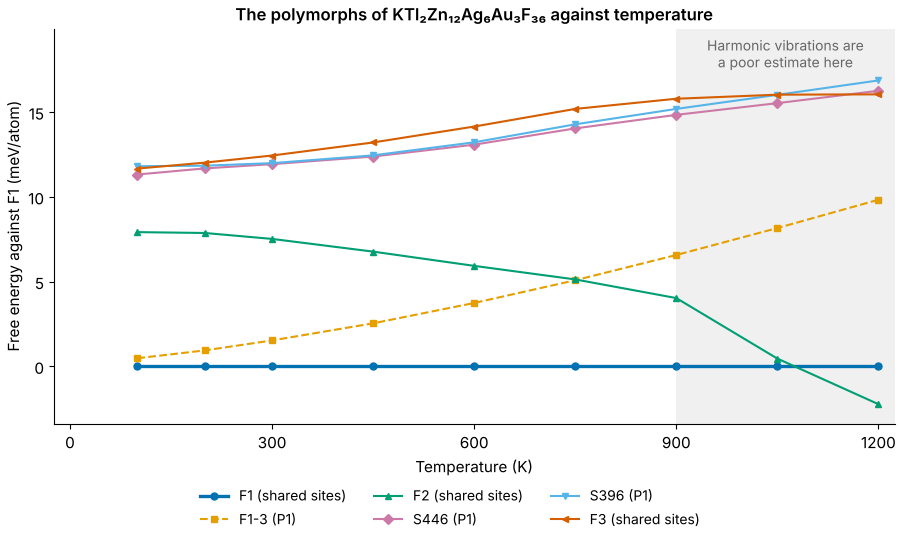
The free energies of the 6 polymorphs that come nearest to the lowest at some temperature up to 900 K, each with harmonic vibrations and any orderings of its own. The lowest is F1 from 100 to 900 K. The next is F1-3 at 300 K, 1.5 meV/atom higher, and F2 at 900 K, 4.0 meV/atom higher. Dashed lines are rough: F1-3 has a like state's vibrations.

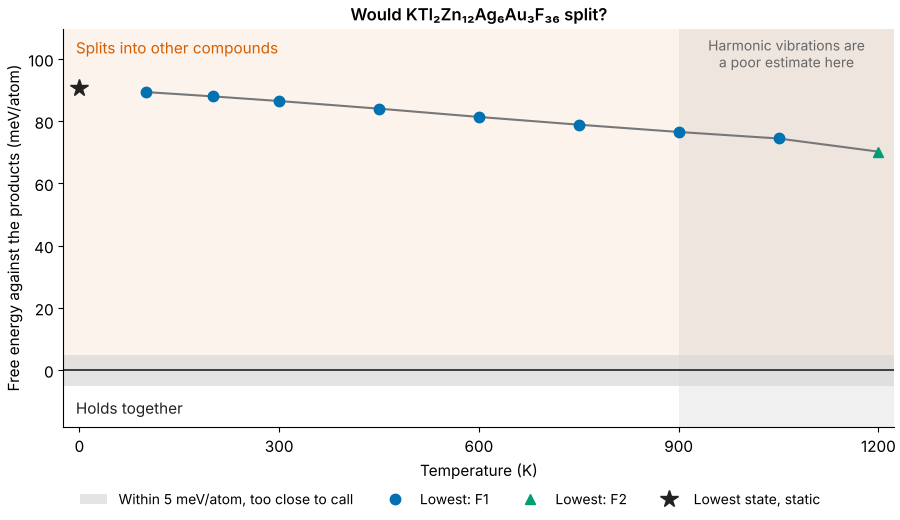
The free energy of the lowest polymorph against the lowest products at each temperature, in the learned potential with harmonic vibrations on both sides. It lies at +86.5 meV/atom at 300 K and +76.6 at 900 K. The products are Au, KZnF3, TlAg2F5, TlF2, ZnAgF3 and ZnF2 at 300 K, and Au, KTlF4, TlF2, ZnAgF3 and ZnF2 at 900 K. By 1200 K they are Au, KTlF4, Tl3AgF6, TlAg3F6, ZnAgF3 and ZnF2. They form no solid solutions, and nothing is allowed to melt.
